# The statistical mechanics of Ca5Mg4H14S2

The nominal charges in Ca5Mg4H14S2 are Ca +2, Mg +2, H -1 and S -2. This works out the orderings within each of its polymorphs, which polymorph is lowest at each temperature, and whether it would split into other compounds. These energies come from a learned interatomic potential, not from DFT, and are for static structures at zero pressure. Heights are in meV per atom above the lowest state that the search found. A structure is given by its space group, its conventional cell in Å and degrees, and one atom of each site, with its Wyckoff position and fractional coordinates. Wave vectors and meshes refer to the primitive cell that was calculated, which isn't always the one printed. An atom's neighbours are those within 1.2 times the distance of its nearest, with each distance scaled by the two atoms' covalent radii, and any within the sum of those radii.

## Exchanges

The energy in eV to exchange two atoms and relax, from the cheapest to the dearest exchange tried:
In S1, in a cell of 50 atoms: H with S, 1.31 to 2.29; Mg with Ca, 0.20 to 1.47.
In S152, in a cell of 50 atoms: H with S, 1.16 to 2.59; Mg with Ca, 0.01 to 1.53.
In S173, in a cell of 50 atoms: H with S, 0.72 to 2.10; Mg with Ca, 0.94 to 1.75.
In S202, in a cell of 50 atoms: H with S, 1.19 to 2.33; Mg with Ca, 0.39 to 1.24.
In S217, in a cell of 50 atoms: H with S, 0.70 to 2.00; Mg with Ca, -0.37 to 1.24.

## Framework F1

Framework F1 was taken from state S1. In its cell of 50 atoms, Mg and Ca share sites, which gives 43758 arrangements. With the shared sites taken as alike it has space group P1, and 1 symmetry operations map the cell on itself. 1680 distinct ones were relaxed. A lattice cluster expansion proposed most of them, by importance sampling, but every energy is the potential's own. In 263 the atoms left the framework as they relaxed.

At 300 K, kT = 0.02585 eV. For F1, the 10 largest terms g exp(−ΔE/kT), with ΔE in eV for the cell of 50 atoms above its lowest ordering, and g the number of arrangements that an ordering stands for:
1 × exp(−0.0000/0.02585) = 1
1 × exp(−0.2916/0.02585) = 1.26e-05
1 × exp(−0.3563/0.02585) = 1.032e-06
1 × exp(−0.3765/0.02585) = 4.742e-07
1 × exp(−0.4183/0.02585) = 9.376e-08
1 × exp(−0.4480/0.02585) = 2.972e-08
1 × exp(−0.4684/0.02585) = 1.35e-08
1 × exp(−0.4854/0.02585) = 7.009e-09
1 × exp(−0.4923/0.02585) = 5.377e-09
1 × exp(−0.4948/0.02585) = 4.882e-09
The other 1670 orderings add 1.72e-08.
Z = 1, so F = −kT ln Z = 0.0000 eV for the cell, or 0.00 meV/atom. The mean ΔE is 0.0000 eV, so S = ln Z + ⟨ΔE⟩/kT = 0.000 + 0.000 = 0.000 k for the cell, against ln 43758 = 10.687 k for a random arrangement.

The lowest ordering of F1:
P1; a 7.268, b 9.093, c 9.848, α 75.1, β 79.3, γ 78.4
Ca 0.951 0.061 0.064
Ca 0.088 0.347 0.217
Ca 0.408 0.629 0.665
Ca 0.738 0.714 0.268
Ca 0.052 0.015 0.697
Ca 0.449 0.047 0.076
Ca 0.594 0.347 0.209
Ca 0.910 0.648 0.635
Ca 0.233 0.714 0.268
Ca 0.554 0.019 0.697
Mg 0.885 0.997 0.385
Mg 0.746 0.396 0.532
Mg 0.576 0.683 0.954
Mg 0.688 0.309 0.859
Mg 0.372 0.027 0.411
Mg 0.253 0.394 0.532
Mg 0.069 0.683 0.955
Mg 0.183 0.320 0.871
H 0.664 0.632 0.498
H 0.941 0.762 0.399
H 0.872 0.191 0.244
H 0.615 0.737 0.748
H 0.356 0.901 0.595
H 0.782 0.433 0.330
H 0.489 0.405 0.566
H 0.277 0.177 0.618
H 0.701 0.467 0.707
H 0.096 0.101 0.444
H 0.779 0.189 0.648
H 0.033 0.630 0.167
H 0.173 0.198 0.051
H 0.116 0.963 0.242
H 0.176 0.462 0.707
H 0.234 0.630 0.499
H 0.376 0.183 0.242
H 0.105 0.736 0.749
H 0.855 0.919 0.590
H 0.300 0.428 0.329
H 0.991 0.444 0.517
H 0.593 0.099 0.446
H 0.978 0.204 0.839
H 0.440 0.870 0.296
H 0.464 0.200 0.842
H 0.532 0.627 0.168
H 0.667 0.197 0.044
H 0.744 0.964 0.242
S 0.275 0.887 0.942
S 0.869 0.476 0.978
S 0.772 0.889 0.944
S 0.369 0.479 0.970
Ca has 7 to 10 H/S at 2.19–3.32 Å (uncounted ones from 2.72); Mg has 5 to 7 H/S at 1.79–2.77 Å (uncounted ones from 2.50).
Volume 12.20 Å³/atom. Energy 0.0 meV/atom.

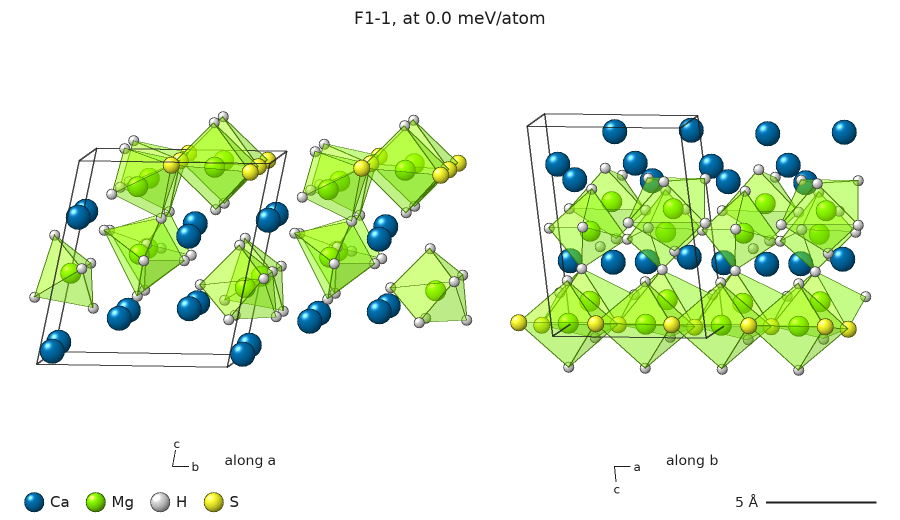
F1-1, at 0.0 meV/atom, seen along a (left) and along b (right), with its conventional cell outlined. Polyhedra are drawn round Mg, and the bonds of Ca are left out.

The special quasirandom structure of F1, relaxed:
P1; a 7.133, b 9.175, c 10.072, α 77.6, β 81.8, γ 77.4
Ca 0.815 0.298 0.498
Ca 0.100 0.372 0.207
Ca 0.733 0.733 0.268
Ca 0.045 0.979 0.720
Ca 0.687 0.351 0.823
Ca 0.403 0.029 0.445
Ca 0.456 0.068 0.081
Ca 0.280 0.387 0.532
Ca 0.599 0.363 0.205
Ca 0.241 0.720 0.250
Mg 0.896 0.996 0.364
Mg 0.972 0.069 0.031
Mg 0.572 0.676 0.956
Mg 0.422 0.648 0.615
Mg 0.058 0.678 0.953
Mg 0.834 0.695 0.614
Mg 0.537 0.033 0.754
Mg 0.176 0.331 0.877
H 0.631 0.716 0.493
H 0.954 0.769 0.419
H 0.878 0.210 0.289
H 0.612 0.640 0.754
H 0.310 0.851 0.617
H 0.792 0.476 0.315
H 0.558 0.432 0.616
H 0.317 0.123 0.647
H 0.915 0.467 0.614
H 0.015 0.037 0.499
H 0.754 0.155 0.700
H 0.022 0.649 0.158
H 0.154 0.191 0.056
H 0.022 0.942 0.200
H 0.230 0.466 0.721
H 0.300 0.629 0.472
H 0.379 0.198 0.243
H 0.009 0.733 0.737
H 0.676 0.926 0.611
H 0.302 0.470 0.303
H 0.125 0.269 0.432
H 0.552 0.238 0.438
H 0.003 0.193 0.842
H 0.406 0.890 0.272
H 0.440 0.193 0.859
H 0.541 0.642 0.158
H 0.714 0.190 0.051
H 0.671 0.980 0.305
S 0.278 0.882 0.938
S 0.869 0.475 0.985
S 0.765 0.892 0.955
S 0.363 0.473 0.989
Ca has 6 to 9 H/S at 2.14–3.18 Å (uncounted ones from 2.46); Mg has 5 or 6 H/S at 1.83–2.79 Å (uncounted ones from 2.10).
Volume 12.50 Å³/atom. Energy +39.5 meV/atom.

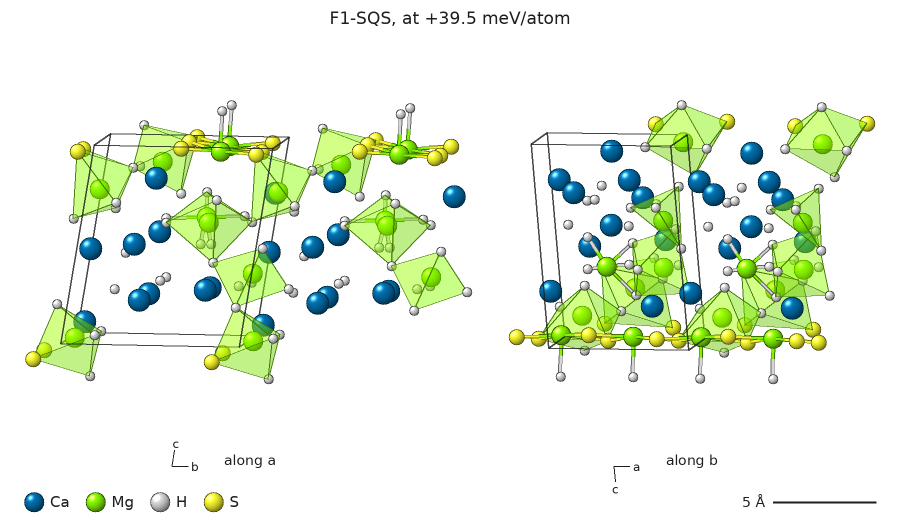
F1-SQS, at +39.5 meV/atom, seen along a (left) and along b (right), with its conventional cell outlined. Polyhedra are drawn round Mg where four to nine neighbours enclose it, and the bonds of Ca are left out.

## Framework F2

Framework F2 was taken from state S202. In its cell of 50 atoms, Mg and Ca share sites, which gives 43758 arrangements. With the shared sites taken as alike it has space group P1, and 1 symmetry operations map the cell on itself. 1019 distinct ones were relaxed. A lattice cluster expansion proposed most of them, by importance sampling, but every energy is the potential's own. In 150 the atoms left the framework as they relaxed.

At 300 K, kT = 0.02585 eV. For F2, the 10 largest terms g exp(−ΔE/kT), with ΔE in eV for the cell of 50 atoms above its lowest ordering, and g the number of arrangements that an ordering stands for:
1 × exp(−0.0000/0.02585) = 1
1 × exp(−0.0805/0.02585) = 0.04434
1 × exp(−0.1007/0.02585) = 0.02034
1 × exp(−0.2394/0.02585) = 9.512e-05
1 × exp(−0.2415/0.02585) = 8.77e-05
1 × exp(−0.2816/0.02585) = 1.856e-05
1 × exp(−0.2822/0.02585) = 1.817e-05
1 × exp(−0.3109/0.02585) = 5.974e-06
1 × exp(−0.3297/0.02585) = 2.893e-06
1 × exp(−0.3332/0.02585) = 2.521e-06
The other 1009 orderings add 3.998e-06.
Z = 1.065, so F = −kT ln Z = -0.0016 eV for the cell, or -0.03 meV/atom. The mean ΔE is 0.0053 eV, so S = ln Z + ⟨ΔE⟩/kT = 0.063 + 0.206 = 0.269 k for the cell, against ln 43758 = 10.687 k for a random arrangement.

At 900 K, kT = 0.07756 eV. For F2, the 10 largest terms g exp(−ΔE/kT), with ΔE in eV for the cell of 50 atoms above its lowest ordering, and g the number of arrangements that an ordering stands for:
1 × exp(−0.0000/0.07756) = 1
1 × exp(−0.0805/0.07756) = 0.3539
1 × exp(−0.1007/0.07756) = 0.273
1 × exp(−0.2394/0.07756) = 0.04565
1 × exp(−0.2415/0.07756) = 0.04443
1 × exp(−0.2816/0.07756) = 0.02647
1 × exp(−0.2822/0.07756) = 0.02629
1 × exp(−0.3109/0.07756) = 0.01814
1 × exp(−0.3297/0.07756) = 0.01425
1 × exp(−0.3332/0.07756) = 0.01361
The other 1009 orderings add 0.1063.
Z = 1.922, so F = −kT ln Z = -0.0507 eV for the cell, or -1.01 meV/atom. The mean ΔE is 0.0829 eV, so S = ln Z + ⟨ΔE⟩/kT = 0.653 + 1.068 = 1.722 k for the cell, against ln 43758 = 10.687 k for a random arrangement.

For F2 against temperature: the mean energy and the free energy of the arrangements (meV/atom above the lowest state, without vibrations), their entropy and heat capacity (k per atom), the lowest ordering's share, and the Warren–Cowley parameters of nearest shared sites (Mg-Ca), which are negative where unlike neighbours are commoner than by chance. Where the atoms' sizes differ much, that shell can miss the longer bonds, and since the parameters are normalised by the overall composition they can then pass their usual bounds. An ordering's symmetry copies count as arrangements here. A random arrangement's entropy is 0.214 k per atom.
100 K: E +15.1, F +15.1, S 0.000, C 0.000, lowest 100%, α 0.14
200 K: E +15.1, F +15.1, S 0.001, C 0.006, lowest 99%, α 0.13; 1.2% has left the framework
300 K: E +15.2, F +15.0, S 0.005, C 0.013, lowest 94%, α 0.13; 6.1% has left the framework
450 K: E +15.4, F +14.9, S 0.012, C 0.019, lowest 83%, α 0.12; 17% has left the framework
600 K: E +15.7, F +14.7, S 0.018, C 0.027, lowest 72%, α 0.10; 25% has left the framework
750 K: E +16.1, F +14.4, S 0.026, C 0.039, lowest 62%, α 0.09; 31% has left the framework
900 K: E +16.7, F +14.0, S 0.034, C 0.058, lowest 52%, α 0.08; 33% has left the framework; 1.7% rests on samples worth 9 independent ones
1050 K: E +17.6, F +13.5, S 0.045, C 0.081, lowest 43%, α 0.07; 33% has left the framework; 4.3% rests on samples worth 10 independent ones
1200 K: E +18.8, F +12.9, S 0.058, C 0.107, lowest 35%, α 0.06; 31% has left the framework; 8.8% rests on samples worth 13 independent ones
1500 K: E +22.2, F +11.0, S 0.086, C 0.149, lowest 21%, α 0.03; 23% has left the framework; 23% rests on samples worth 20 independent ones
1800 K: E +26.2, F +8.4, S 0.115, C 0.153, lowest 12%, α 0.00; 16% has left the framework; 40% rests on samples worth 32 independent ones

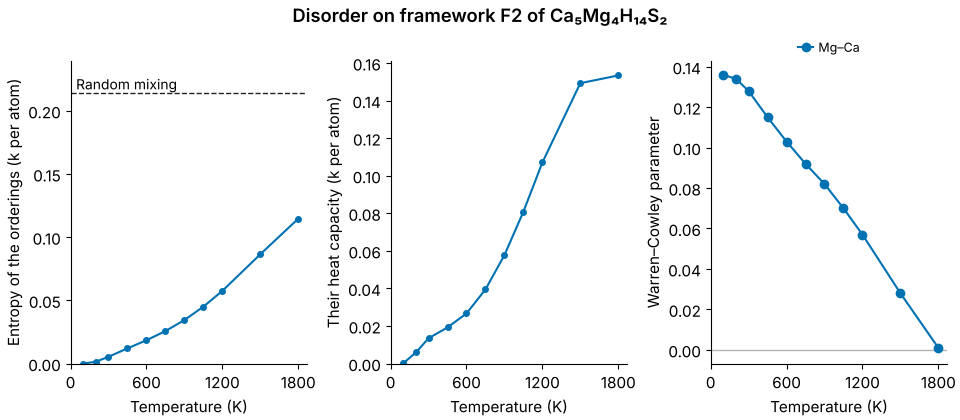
The orderings of framework F2 in equilibrium, without vibrations. Their entropy is 0.005 k per atom at 300 K and 0.034 at 900 K, against 0.214 for random mixing. A negative Warren–Cowley parameter means that unlike neighbours are commoner than by chance; up to 33% of the weight is on orderings that left the framework.

The lowest ordering of F2:
P1; a 7.426, b 9.411, c 10.418, α 104.6, β 110.8, γ 101.4
Ca 0.964 0.442 0.674
Ca 0.607 0.074 0.653
Ca 0.092 0.317 0.995
Ca 0.919 0.660 0.979
Ca 0.162 0.038 0.284
Ca 0.463 0.439 0.672
Ca 0.108 0.069 0.651
Ca 0.586 0.318 0.992
Ca 0.430 0.684 0.987
Ca 0.683 0.030 0.320
Mg 0.555 0.399 0.317
Mg 0.204 0.926 0.925
Mg 0.839 0.728 0.274
Mg 0.755 0.748 0.608
Mg 0.007 0.375 0.296
Mg 0.715 0.929 0.929
Mg 0.330 0.727 0.275
Mg 0.292 0.740 0.631
H 0.989 0.918 0.992
H 0.028 0.875 0.729
H 0.694 0.253 0.207
H 0.123 0.693 0.873
H 0.757 0.917 0.123
H 0.752 0.134 0.919
H 0.792 0.408 0.848
H 0.577 0.764 0.242
H 0.964 0.933 0.386
H 0.942 0.212 0.747
H 0.696 0.589 0.078
H 0.433 0.407 0.135
H 0.762 0.930 0.535
H 0.768 0.600 0.707
H 0.421 0.878 0.874
H 0.627 0.860 0.718
H 0.122 0.231 0.189
H 0.628 0.695 0.875
H 0.353 0.917 0.122
H 0.266 0.135 0.926
H 0.301 0.420 0.865
H 0.066 0.770 0.219
H 0.416 0.933 0.387
H 0.438 0.219 0.742
H 0.205 0.589 0.078
H 0.932 0.429 0.127
H 0.298 0.923 0.606
H 0.275 0.591 0.713
S 0.563 0.250 0.473
S 0.902 0.595 0.447
S 0.068 0.251 0.481
S 0.382 0.579 0.435
Ca has 6 to 10 H/S at 2.18–3.02 Å (uncounted ones from 2.45); Mg has 4 to 6 H/S at 1.80–2.69 Å (uncounted ones from 2.11).
Volume 12.49 Å³/atom. Energy +15.1 meV/atom.

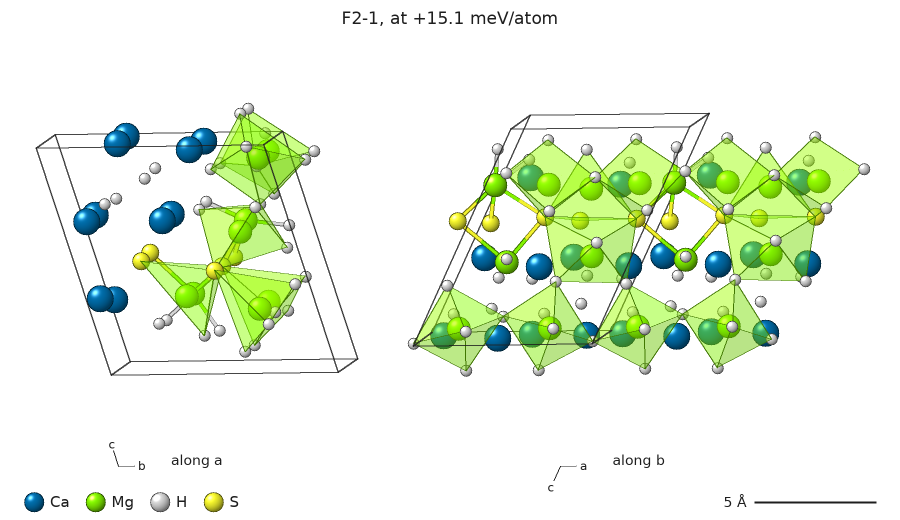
F2-1, at +15.1 meV/atom, seen along a (left) and along b (right), with its conventional cell outlined. Polyhedra are drawn round Mg where four to nine neighbours enclose it, and the bonds of Ca are left out.

The special quasirandom structure of F2, relaxed:
P1; a 7.362, b 9.549, c 10.628, α 107.0, β 108.4, γ 101.6
Ca 0.979 0.431 0.678
Ca 0.613 0.097 0.674
Ca 0.813 0.660 0.249
Ca 0.070 0.334 0.991
Ca 0.880 0.657 0.951
Ca 0.174 0.018 0.295
Ca 0.744 0.746 0.610
Ca 0.730 0.002 0.000
Ca 0.109 0.069 0.648
Ca 0.692 0.010 0.334
Mg 0.597 0.367 0.314
Mg 0.214 0.955 0.943
Mg 0.013 0.362 0.297
Mg 0.427 0.431 0.604
Mg 0.303 0.700 0.255
Mg 0.523 0.325 0.951
Mg 0.398 0.641 0.976
Mg 0.299 0.776 0.686
H 0.970 0.902 0.963
H 0.065 0.882 0.735
H 0.722 0.221 0.219
H 0.147 0.688 0.869
H 0.843 0.948 0.185
H 0.711 0.201 0.927
H 0.861 0.418 0.848
H 0.543 0.743 0.197
H 0.968 0.904 0.402
H 0.947 0.200 0.756
H 0.649 0.540 0.009
H 0.540 0.418 0.150
H 0.759 0.952 0.545
H 0.703 0.573 0.711
H 0.409 0.924 0.878
H 0.614 0.882 0.744
H 0.053 0.201 0.147
H 0.605 0.751 0.944
H 0.364 0.975 0.138
H 0.272 0.166 0.933
H 0.268 0.423 0.876
H 0.057 0.758 0.190
H 0.409 0.904 0.372
H 0.434 0.254 0.746
H 0.198 0.583 0.062
H 0.950 0.465 0.163
H 0.308 0.930 0.609
H 0.322 0.582 0.702
S 0.570 0.241 0.480
S 0.936 0.575 0.475
S 0.084 0.242 0.481
S 0.387 0.537 0.393
Ca has 4 to 8 H/S at 2.14–2.89 Å (uncounted ones from 2.42); Mg has 5 or 6 H/S at 1.82–2.73 Å (uncounted ones from 2.24).
Volume 12.83 Å³/atom. Energy +59.3 meV/atom.

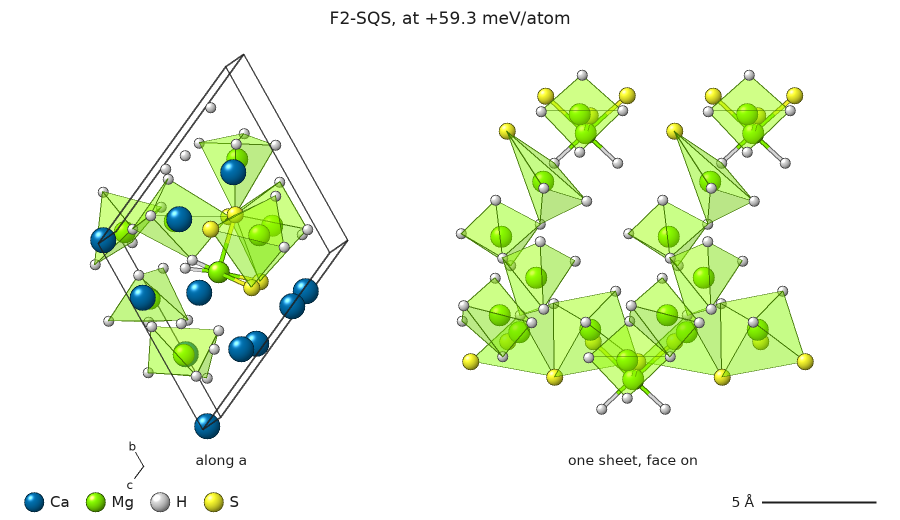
F2-SQS, at +59.3 meV/atom, seen along a (left) and as one sheet, face on (right), with its conventional cell outlined. Polyhedra are drawn round Mg where four to nine neighbours enclose it, and the bonds of Ca are left out.

## Framework F3

Framework F3 was taken from state S217. In its cell of 50 atoms, Mg and Ca share sites, which gives 43758 arrangements. With the shared sites taken as alike it has space group P1, and 1 symmetry operations map the cell on itself. 884 distinct ones were relaxed. A lattice cluster expansion proposed most of them, by importance sampling, but every energy is the potential's own. In 89 the atoms left the framework as they relaxed.

At 300 K, kT = 0.02585 eV. For F3, the 10 largest terms g exp(−ΔE/kT), with ΔE in eV for the cell of 50 atoms above its lowest ordering, and g the number of arrangements that an ordering stands for:
1 × exp(−0.0000/0.02585) = 1
1 × exp(−0.0172/0.02585) = 0.5141
1 × exp(−0.0183/0.02585) = 0.4936
1 × exp(−0.0427/0.02585) = 0.1921
1 × exp(−0.0521/0.02585) = 0.1333
1 × exp(−0.0892/0.02585) = 0.03179
1 × exp(−0.1058/0.02585) = 0.0167
1 × exp(−0.1196/0.02585) = 0.00981
1 × exp(−0.1809/0.02585) = 0.0009141
1 × exp(−0.1823/0.02585) = 0.0008676
The other 874 orderings add 0.002088.
Z = 2.395, so F = −kT ln Z = -0.0226 eV for the cell, or -0.45 meV/atom. The mean ΔE is 0.0165 eV, so S = ln Z + ⟨ΔE⟩/kT = 0.874 + 0.638 = 1.511 k for the cell, against ln 43758 = 10.687 k for a random arrangement.

The lowest ordering of F3:
P1; a 7.311, b 8.906, c 9.747, α 79.7, β 78.4, γ 77.9
Ca 0.928 0.070 0.067
Ca 0.370 0.754 0.619
Ca 0.720 0.718 0.265
Ca 0.044 0.115 0.678
Ca 0.659 0.396 0.851
Ca 0.432 0.070 0.073
Ca 0.884 0.732 0.627
Ca 0.232 0.715 0.270
Ca 0.521 0.117 0.689
Ca 0.151 0.393 0.872
Mg 0.957 0.019 0.394
Mg 0.750 0.439 0.524
Mg 0.545 0.738 0.948
Mg 0.106 0.337 0.258
Mg 0.509 0.050 0.390
Mg 0.328 0.427 0.504
Mg 0.049 0.735 0.952
Mg 0.597 0.365 0.200
H 0.678 0.663 0.504
H 0.940 0.797 0.385
H 0.810 0.188 0.268
H 0.599 0.671 0.765
H 0.485 0.806 0.130
H 0.863 0.461 0.336
H 0.527 0.253 0.463
H 0.354 0.023 0.567
H 0.484 0.468 0.641
H 0.045 0.193 0.434
H 0.756 0.250 0.650
H 0.985 0.798 0.132
H 0.135 0.237 0.091
H 0.143 0.983 0.227
H 0.238 0.289 0.664
H 0.206 0.634 0.516
H 0.388 0.209 0.259
H 0.121 0.652 0.774
H 0.069 0.912 0.562
H 0.192 0.456 0.360
H 0.895 0.472 0.662
H 0.711 0.980 0.516
H 0.945 0.242 0.866
H 0.430 0.846 0.382
H 0.439 0.246 0.871
H 0.510 0.526 0.329
H 0.647 0.233 0.055
H 0.667 0.982 0.218
S 0.265 0.941 0.878
S 0.817 0.536 0.031
S 0.773 0.936 0.863
S 0.327 0.529 0.043
Ca has 7 to 9 H/S at 2.20–3.14 Å (uncounted ones from 2.55); Mg has 5 or 6 H/S at 1.83–2.91 Å (uncounted ones from 2.20).
Volume 12.03 Å³/atom. Energy +6.6 meV/atom.

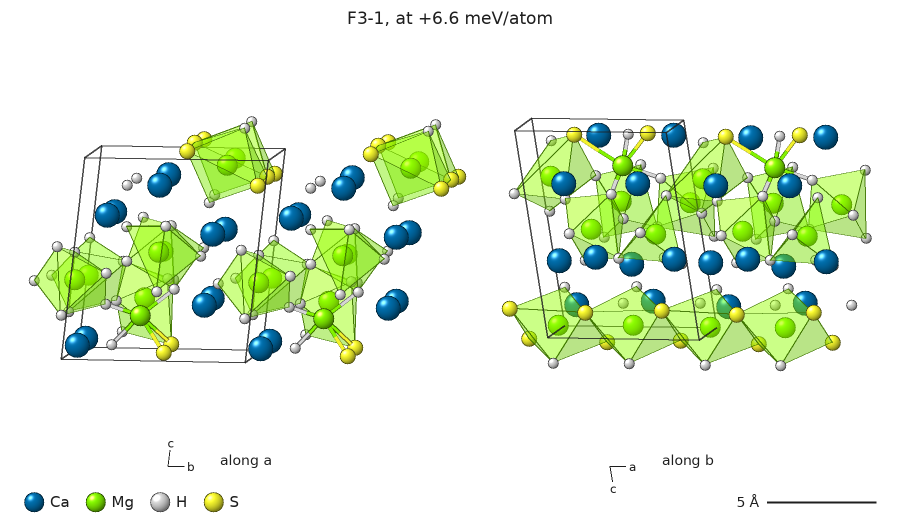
F3-1, at +6.6 meV/atom, seen along a (left) and along b (right), with its conventional cell outlined. Polyhedra are drawn round Mg where four to nine neighbours enclose it, and the bonds of Ca are left out.

The special quasirandom structure of F3, relaxed:
P1; a 7.164, b 8.963, c 10.358, α 82.0, β 75.9, γ 74.5
Ca 0.656 0.355 0.511
Ca 0.522 0.748 0.001
Ca 0.396 0.718 0.657
Ca 0.765 0.709 0.295
Ca 0.694 0.397 0.836
Ca 0.367 0.054 0.402
Ca 0.098 0.406 0.508
Ca 0.553 0.388 0.199
Ca 0.887 0.734 0.653
Ca 0.184 0.390 0.843
Mg 0.891 0.028 0.368
Mg 0.961 0.093 0.033
Mg 0.069 0.351 0.195
Mg 0.032 0.082 0.720
Mg 0.460 0.123 0.034
Mg 0.046 0.738 0.956
Mg 0.241 0.747 0.362
Mg 0.519 0.050 0.715
H 0.767 0.575 0.526
H 0.948 0.798 0.421
H 0.876 0.189 0.213
H 0.628 0.655 0.786
H 0.494 0.933 0.134
H 0.728 0.461 0.318
H 0.427 0.309 0.411
H 0.576 0.889 0.602
H 0.461 0.456 0.692
H 0.025 0.230 0.403
H 0.867 0.266 0.648
H 0.955 0.864 0.117
H 0.174 0.209 0.039
H 0.168 0.963 0.310
H 0.275 0.184 0.630
H 0.216 0.614 0.524
H 0.343 0.224 0.213
H 0.122 0.659 0.781
H 0.138 0.935 0.581
H 0.075 0.517 0.301
H 0.976 0.477 0.710
H 0.716 0.104 0.536
H 0.973 0.227 0.864
H 0.452 0.790 0.425
H 0.471 0.214 0.836
H 0.435 0.652 0.227
H 0.676 0.213 0.037
H 0.683 0.978 0.320
S 0.256 0.933 0.869
S 0.851 0.528 0.039
S 0.776 0.941 0.852
S 0.334 0.513 0.010
Ca has 6 to 8 H/S at 2.09–3.15 Å (uncounted ones from 2.37); Mg has 4 to 6 H/S at 1.83–2.88 Å (uncounted ones from 2.12).
Volume 12.39 Å³/atom. Energy +52.2 meV/atom.

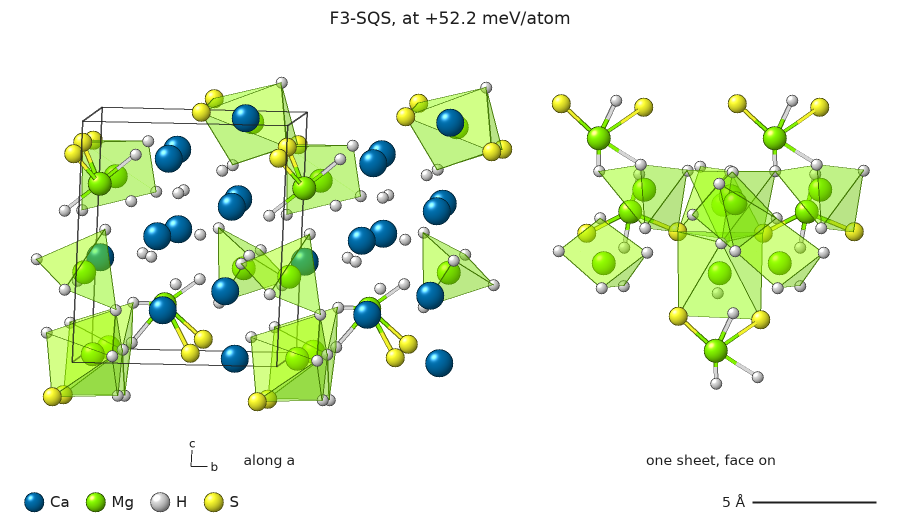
F3-SQS, at +52.2 meV/atom, seen along a (left) and as one sheet, face on (right), with its conventional cell outlined. Polyhedra are drawn round Mg where four to nine neighbours enclose it, and the bonds of Ca are left out.

## Competing phases

104 phases of these elements were relaxed in the same potential. They are known or predicted structures, some with an element swapped. The lowest mixture of them with the composition Ca5Mg4H14S2, by shares of the atoms, with formation energies in eV per atom:
0.1600 of CaS (Fm-3m), -2.4721
0.3284 of MgH2 (P42/mnm), -0.2526
0.5116 of Ca19Mg8H54 (Im-3), -0.5164
The mixture's formation energy is -0.7427 and that of the lowest state of Ca5Mg4H14S2 is -0.7124 eV per atom, so the crystal lies 30.3 meV/atom above the mixture at 0 K, without zero-point energy. At 0 K in this potential, Ca5Mg4H14S2 is unstable against decomposition into CaS, MgH2 and Ca19Mg8H54. A competing phase that the list lacks would raise that height.

Other phases, with the space group that each started in, its formation energy in eV per atom and its height in meV per atom above that mixture's plane, which isn't unique, as the mixture has fewer phases than elements:
H2 (Cmce) 0.000, 0
CaH2 (Pnma) -0.627, 0
H2 (I4/mmm) 0.001, +1
MgH2 (Pbcn) -0.251, +1
Ca4Mg3H14 (P-62m) -0.464, +2
H2 (P63/mmc) 0.003, +3
H2 (I4/mmm) 0.003, +4
CaMgH4 (Cmc21) -0.424, +16
CaH2 (Fm-3m) -0.608, +20
CaMg2H6 (P-31m) -0.353, +24
MgH2 (Pa-3) -0.217, +35
Ca2MgH6 (P-3m1) -0.453, +49
Ca5MgS6 (C2/m) -2.326, +53
Ca4MgS5 (Immm) -2.297, +63
CaMgH4 (Cmcm) -0.377, +63
CaH2 (P63/mmc) -0.558, +69
Ca2MgS3 (P-3m1) -2.201, +84
CaMgS2 (R-3m) -2.078, +113
CaMg2S3 (P-3m1) -1.956, +142
CaMg4S5 (C2/m) -1.861, +161
CaMg5S6 (C2/m) -1.839, +165
MgS (Fm-3m) -1.740, +170
MgS (P63mc) -1.703, +207
MgS (R3m) -1.701, +209
Ca6S5 (C2/m) -2.198, +221
Ca4S3 (R-3m) -2.067, +321
CaH (P4/nmm) -0.440, +501
Ca2MgH2 (I4/mmm) -0.346, +558
H3S (P1) -0.128, +638
Mg (P63/mmc) 0.000, +758
Ca3MgH2 (Cmcm) -0.304, +763
Mg (P63/mmc) 0.007, +765
Mg (Im-3m) 0.030, +787
Mg (I4/mmm) 0.030, +787
CaMg12 (I4/mmm) -0.009, +835
H2S (Pbcm) -0.183, +838
CaMg15 (P-6m2) 0.013, +841
H2S (Ibca) -0.179, +842
H2S (P42) -0.169, +852
Ca2Mg17 (P63/mmc) -0.019, +857
Ca2Mg17 (R-3m) -0.018, +858
CaMg11 (I41/amd) 0.013, +864
H2S (I41/acd) -0.150, +871
CaMg8 (I4/mmm) 0.000, +883
CaMg7 (P-6m2) 0.018, +917
Ca6Mg23 (Fm-3m) -0.062, +928
CaMg5 (P-62m) -0.012, +934
CaMg5 (P6/mmm) -0.012, +934
CaMg5 (C2/m) 0.013, +958
Ca2Mg7 (R-3m) -0.049, +959
CaMg4 (Immm) -0.010, +973
CaMg3 (P63/mmc) -0.036, +1003
CaMg3 (Fm-3m) -0.031, +1008
CaMg2 (P63/mmc) -0.118, +1014
CaMg2 (Fd-3m) -0.115, +1018
CaMg2 (R-3m) -0.115, +1018
CaMg3 (Pm-3m) -0.016, +1023
CaS2 (I4/mcm) -1.616, +1053
H3S2 (P1) -0.129, +1095
MgS2 (Pa-3) -1.186, +1107
Ca2Mg3 (P4/mmm) -0.047, +1160
Ca6Mg7 (R-3m) -0.073, +1204
Ca5Mg6 (C2/m) -0.031, +1238
CaMg (Pm-3m) -0.074, +1247
CaMg (Pmma) -0.074, +1247
CaMg (P4/mmm) -0.074, +1247
Ca5Mg4 (C2/m) -0.033, +1349
Ca4Mg3 (R-3) -0.043, +1357
Ca3Mg2 (P4/mbm) -0.033, +1399
Ca5Mg3 (P4/mmm) -0.050, +1411
Ca5Mg3 (I4/mcm) -0.021, +1440
Ca2Mg (I4/mmm) -0.042, +1466
Ca2Mg (C2/m) -0.042, +1466
Ca7Mg3 (C2/m) -0.017, +1528
Ca19Mg8 (Im-3m) 0.001, +1550
Ca5Mg2 (R-3m) -0.009, +1552
Ca3Mg (P4/mmm) -0.031, +1570
Ca3Mg (Cmcm) -0.015, +1587
Ca3Mg (P63/mmc) -0.001, +1600
Ca3Mg (Immm) 0.000, +1601
Ca8H (P-3m1) -0.048, +1626
Ca4Mg (C2/m) -0.012, +1646
Ca5Mg (C2/m) -0.002, +1693
Ca5Mg (P-62m) 0.019, +1714
Ca5Mg (Amm2) 0.023, +1718
Ca13Mg2 (P-1) 0.006, +1739
Ca7Mg (I4/mmm) 0.006, +1748
Ca8Mg (I4/mmm) 0.007, +1765
H2S3 (Fdd2) -0.058, +1779
Ca (Fm-3m) 0.000, +1883
Ca (P63/mmc) 0.002, +1885
Ca (Im-3m) 0.017, +1899
H2S5 (C2/c) -0.046, +2141
S (Fddd) 0.000, +3062
S (P2/c) 0.002, +3064
S (P21) 0.003, +3064
S (P212121) 0.007, +3068

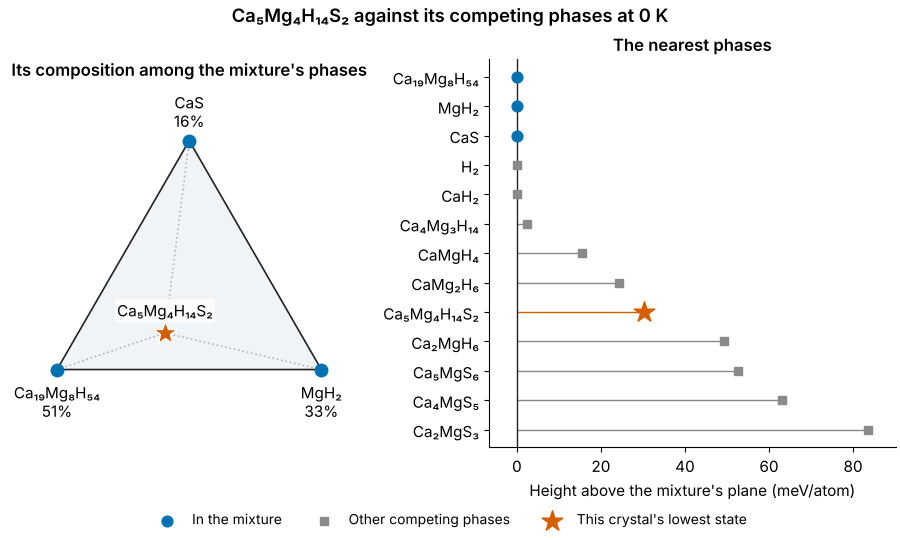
At 0 K the lowest state of Ca5Mg4H14S2 lies 30.3 meV/atom above the lowest mixture of the competing phases that were tried, which by shares of the atoms is 51% Ca19Mg8H54, 33% MgH2 and 16% CaS. On the right, the lowest form of each nearby phase is set against a plane through the mixture's energies. With fewer phases than elements that plane isn't unique, so the other phases' heights depend on its choice.

## The polymorphs against temperature

A polymorph is one ordered structure, or one framework with all its orderings, and states of nearly the same structure count as one. Its free energy is its static energy, with the free energy of its own orderings if it has any, plus harmonic vibrations, which for a framework are interpolated between those of up to three orderings. The symmetry copies of a framework's lowest ordering don't count as entropy in it, though some may remain where its symmetry wasn't found. Polymorphs don't mix: at each temperature the crystal takes the one of lowest free energy. The harmonic estimate flatters floppy frameworks, above all when hot, and knows nothing of melting. Orderings are worked out for only a few frameworks at most, so any other polymorph has no entropy of mixing, and its free energy is an upper bound.

The polymorphs in order of free energy at 300 K, with the space group (at a tolerance of its own, so it can differ from the other tables') and the volume in Å³/atom of the lowest state, and the energy in meV per atom above the products: static, and then the free energy at 100, 300, 600 and 900 K:
F1, P1, 12.20: +30.3; +28.9, +27.9, +40.8, +107.5 (orderings of one framework)
F3, P1, 12.03: +36.9; +35.9, +34.9, +47.5, +113.9 (orderings of one framework)
S152, P1, 13.69: +43.6; +38.4, +36.8, +47.1, +110.7
F2, P1, 12.49: +45.4; +41.0, +40.0, +52.2, +117.6 (orderings of one framework)
F2-2, P1, 12.72: +47.0; +42.6, +41.6, +53.9, +119.6 (vibrations borrowed from the most alike state)
F2-3, P1, 12.65: +47.4; +43.0, +42.0, +54.3, +120.0 (vibrations borrowed from the most alike state)
S173, P-1, 12.60: +44.6; +43.1, +42.2, +55.6, +122.9
S351, P1, 12.30: +50.1; +47.3, +46.5, +59.6, +126.5
S423, P1, 12.54: +52.1; +49.3, +47.8, +59.7, +125.4
S424, P1, 12.53: +52.2; +49.4, +47.9, +59.7, +125.4 (vibrations borrowed from the most alike state)
S444, Cm, 12.41: +52.7; +49.3, +48.1, +60.5, +126.7
S494, P1, 12.81: +54.5; +50.2, +48.3, +59.0, +123.3
S437, P1, 12.87: +52.6; +49.4, +48.9, +62.2, +129.3
S638, Cm, 12.69: +59.5; +51.4, +49.1, +58.6, +121.2 (soft modes, so its free energy is rough)
S539, P1, 13.19: +56.2; +50.9, +49.3, +60.2, +124.7
S610, P1, 13.90: +58.5; +54.0, +52.0, +61.6, +124.7
S703, Amm2, 13.80: +61.6; +55.7, +53.4, +62.7, +125.3

Would Ca5Mg4H14S2 split into other compounds? At each temperature in K, its lowest polymorph, that polymorph's free energy in meV per atom above the products', so that it splits where this is positive, and the reaction:
0 (static): S1, +30.3; 19 Ca5Mg4H14S2 → 38 CaS + 52 MgH2 + 3 Ca19Mg8H54
100: F1, +28.9; 19 Ca5Mg4H14S2 → 38 CaS + 52 MgH2 + 3 Ca19Mg8H54
200: F1, +28.4; 19 Ca5Mg4H14S2 → 38 CaS + 52 MgH2 + 3 Ca19Mg8H54
300: F1, +27.9; Ca5Mg4H14S2 → 3 CaH2 + 2 CaS + 4 MgH2
450: F1, +27.2; Ca5Mg4H14S2 → 3 CaH2 + 2 CaS + 4 MgH2
600: F1, +40.8; Ca5Mg4H14S2 → 3 CaH2 + 2 CaS + 4 Mg + 4 H2 (gas)
750: F1, +74.4; Ca5Mg4H14S2 → 3 CaH2 + 2 CaS + 4 Mg + 4 H2 (gas)
900: F1, +107.5; Ca5Mg4H14S2 → 3 CaH2 + 2 CaS + 4 Mg + 4 H2 (gas)

In this potential, at 100 and 200 K Ca5Mg4H14S2 is unstable, and would split into Ca19Mg8H54, CaS and MgH2; at 300 and 450 K it is unstable, and would split into CaH2, CaS and MgH2; at 600, 750 and 900 K it is unstable, and would split into CaH2, CaS, Mg and H2 gas. The products are the lowest mixture of the competing phases at each temperature, as ordered harmonic solids or ideal gases at 1 bar. There are no liquids, so a temperature at which a gas appears is rough. They form no solid solutions, which flatters a hot crystal. Nothing here says how fast it would split.

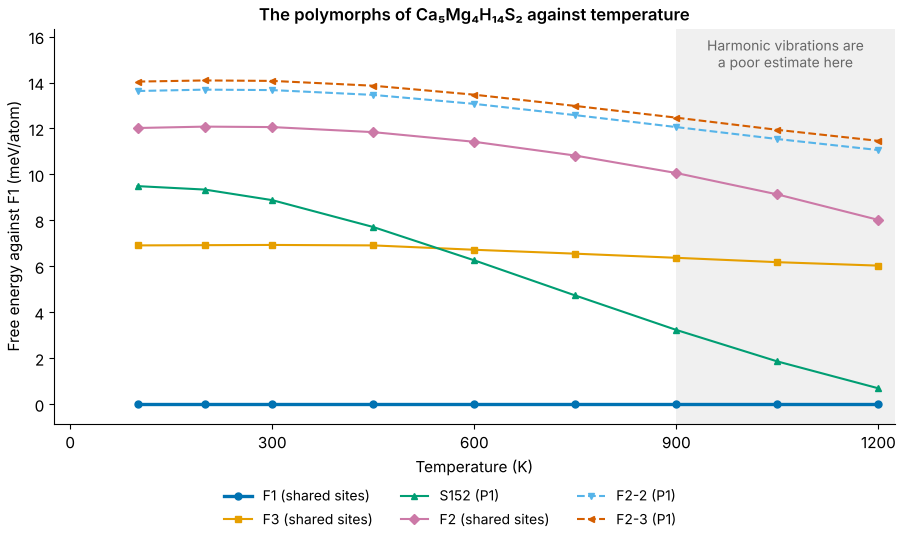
The free energies of the 6 polymorphs that come nearest to the lowest at some temperature up to 900 K, each with harmonic vibrations and any orderings of its own. The lowest is F1 from 100 to 900 K. The next is F3 at 300 K, 6.9 meV/atom higher, and S152 at 900 K, 3.2 meV/atom higher. Dashed lines are rough: F2-2 and F2-3 have a like state's vibrations.

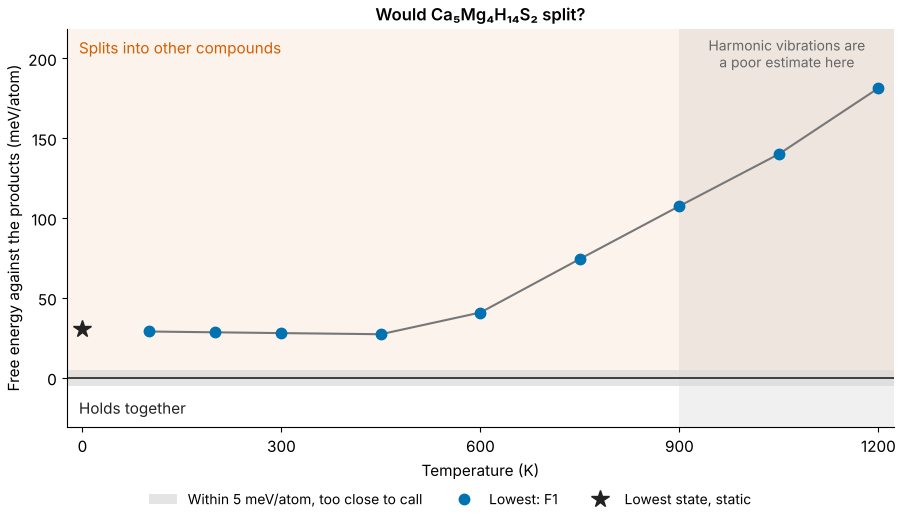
The free energy of the lowest polymorph against the lowest products at each temperature, in the learned potential with harmonic vibrations on both sides. It lies at +27.9 meV/atom at 300 K and +107.5 at 900 K. The products are CaH2, CaS and MgH2 at 300 K, and CaH2, CaS, Mg and H2 gas at 900 K. By 1200 K they are CaH2, CaMg2, CaS and H2 gas. They form no solid solutions, and nothing is allowed to melt.
